# The search for the structures of CaSm5Po4P3

The nominal charges in CaSm5Po4P3 are Ca +2, Sm +3, Po -2 and P -3. A search relaxed 14055 starts, in cells of up to 52 atoms, and found 1419 distinct states, numbered from the lowest. These energies come from the open learned potential PET-MAD (pet-mad-s v1.6.0), an open potential that learned r²SCAN, not from DFT, and are for static structures at zero pressure. They are in meV per atom above the lowest state. A structure is given by its space group, its conventional cell in Å and degrees, and one atom of each site, with its Wyckoff position and fractional coordinates. Wave vectors and meshes refer to the primitive cell that was calculated, which isn't always the one printed. An atom's neighbours are those within 1.2 times the distance of its nearest, with each distance scaled by the two atoms' covalent radii, and any within the sum of those radii.

## The course of the search

Of the states, 8 lie within 5 meV/atom of the lowest, 35 within 10, 176 within 25, 562 within 50 and 955 within 100. After the first search, 3 more lineages each began from starts of their own, and then all were merged. Before the merger the first search ended at +30.3 meV/atom, and the others at 0.0, +27.6 and +32.5. No start reached the lowest state directly: it came from changing or reordering another, so a lower state may well exist. Within 50 meV/atom of it, starts reached 554 states, 305 of them only once and 42 twice. By the Chao1 estimate about 1078 more in that range were missed.

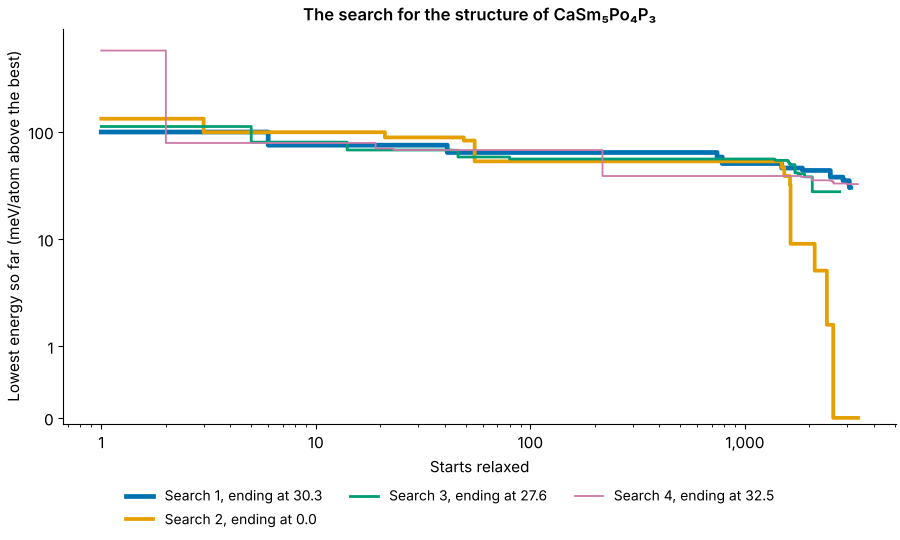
The lowest energy against the number of starts in 4 independent searches, which ended at 30.3, 0.0, 27.6 and 32.5 meV/atom above the lowest state. They were then merged, and 1,320 more starts, not shown, found nothing lower. The energy axis is linear up to 1 meV/atom and logarithmic above.

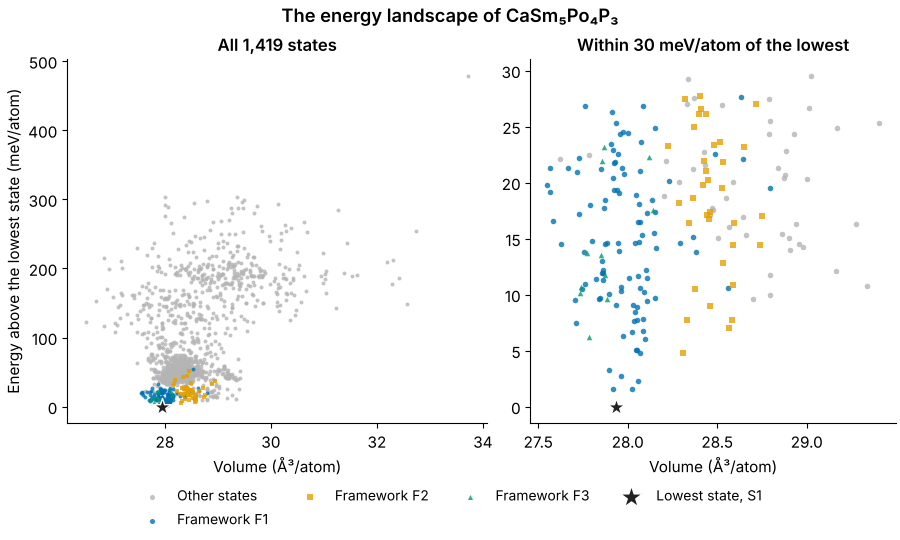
The energy and volume of the 1,419 states that the search relaxed fully, of which 196 lie within 30 meV/atom of the lowest. The lowest, S1, has space group P1 and 27.94 Å³/atom. Only the lower starts were followed to the end, so high states are under-counted. A framework's colour marks any state that loosely matches its geometry, in a cell of any size.

## The low-lying structures

S1, with 26 atoms in the cell that was calculated:
P1; a 4.107, b 7.318, c 24.424, α 81.7, β 89.9, γ 90.0
Ca 0.000 0.629 0.932
Ca 0.499 0.120 0.934
Sm 0.002 0.048 0.515
Sm 0.500 0.307 0.231
Sm 0.000 0.231 0.064
Sm 0.500 0.513 0.803
Sm 0.500 0.259 0.332
Sm 0.003 0.493 0.625
Sm 0.000 0.809 0.231
Sm 0.500 0.720 0.065
Sm 0.002 0.034 0.800
Sm 0.999 0.761 0.335
Po 0.500 0.017 0.145
Po 0.999 0.724 0.727
Po 0.500 0.329 0.547
Po 0.496 0.900 0.422
Po 0.000 0.518 0.146
Po 0.501 0.253 0.713
Po 0.501 0.808 0.592
Po 0.999 0.382 0.412
P 0.502 0.832 0.856
P 0.500 0.422 0.008
P 0.000 0.111 0.282
P 0.000 0.322 0.860
P 0.000 0.919 0.010
P 0.499 0.615 0.282
Ca has 6 P at 2.98–3.06 Å; Sm has 6 or 7 Po/P at 2.68–3.37 Å.
Volume 27.94 Å³/atom. Energy 0.0 meV/atom.
By those neighbours, the Ca polyhedra share edges with one another and form sheets; the Sm polyhedra share corners, edges and faces with one another and form sheets. All the bonds between cations and anions together form a three-dimensional network.

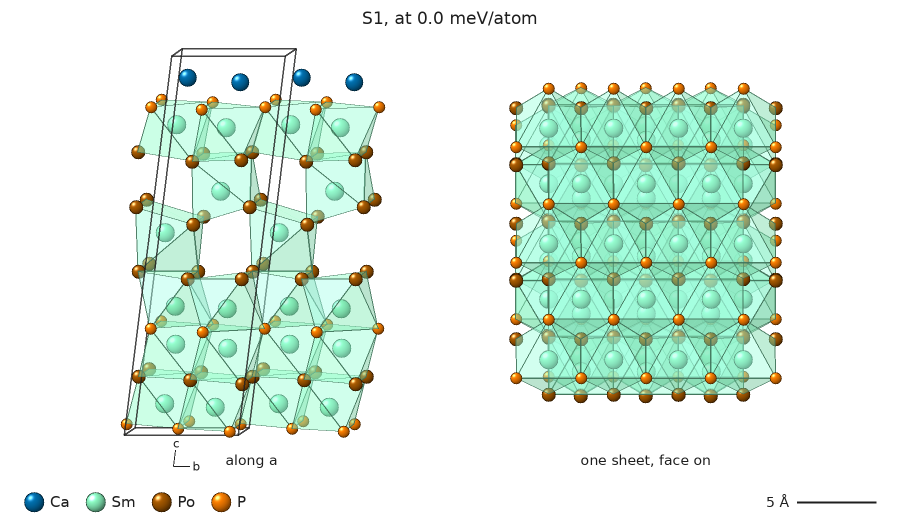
S1, at 0.0 meV/atom, seen along a (left) and as one sheet, face on (right), with its conventional cell outlined. Polyhedra are drawn round Sm, and the bonds of Ca are left out.

S2, with 26 atoms in the cell that was calculated:
P1; a 4.112, b 7.305, c 24.422, α 81.7, β 90.0, γ 90.0
Ca 0.983 0.366 0.068
Ca 0.483 0.875 0.066
Sm 0.983 0.953 0.484
Sm 0.484 0.690 0.768
Sm 0.982 0.764 0.935
Sm 0.483 0.483 0.197
Sm 0.484 0.738 0.668
Sm 0.985 0.507 0.375
Sm 0.984 0.188 0.768
Sm 0.483 0.274 0.935
Sm 0.983 0.962 0.200
Sm 0.986 0.238 0.665
Po 0.485 0.978 0.854
Po 0.985 0.272 0.273
Po 0.484 0.670 0.453
Po 0.486 0.098 0.577
Po 0.985 0.478 0.853
Po 0.482 0.743 0.287
Po 0.483 0.191 0.407
Po 0.985 0.615 0.587
P 0.482 0.162 0.144
P 0.482 0.573 0.992
P 0.984 0.886 0.717
P 0.983 0.672 0.140
P 0.982 0.076 0.989
P 0.485 0.382 0.717
Ca has 6 P at 2.98–3.05 Å; Sm has 6 or 7 Po/P at 2.69–3.34 Å.
Volume 27.91 Å³/atom. Energy +1.6 meV/atom.
By those neighbours, the Ca polyhedra share edges with one another and form sheets; the Sm polyhedra share corners, edges and faces with one another and form sheets. All the bonds between cations and anions together form a three-dimensional network.

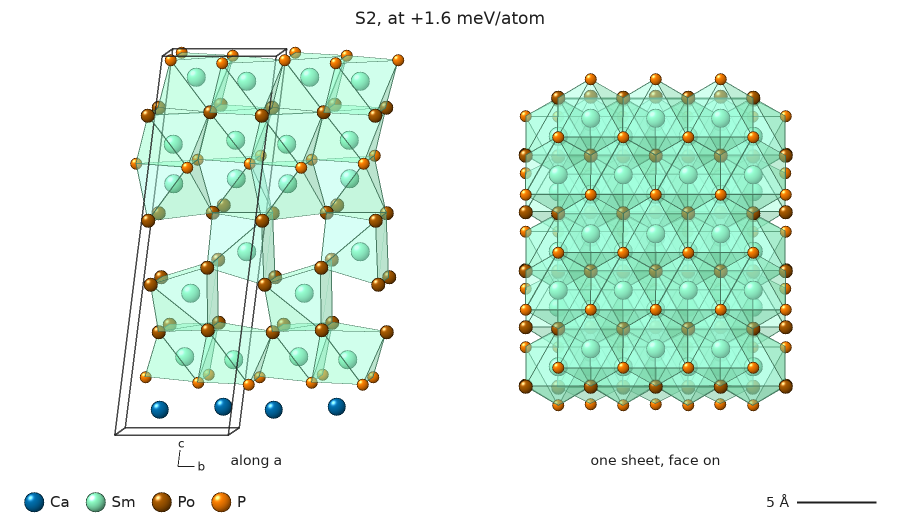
S2, at +1.6 meV/atom, seen along a (left) and as one sheet, face on (right), with its conventional cell outlined. Polyhedra are drawn round Sm, and the bonds of Ca are left out.

S3, with 26 atoms in the cell that was calculated:
P1; a 4.112, b 7.357, c 24.207, α 84.1, β 90.0, γ 89.8
Ca 0.500 0.648 0.935
Ca 0.000 0.142 0.936
Sm 0.500 0.002 0.518
Sm 0.002 0.368 0.235
Sm 0.500 0.268 0.067
Sm 0.999 0.517 0.805
Sm 0.002 0.339 0.337
Sm 0.497 0.457 0.629
Sm 0.501 0.873 0.234
Sm 0.000 0.762 0.068
Sm 0.498 0.033 0.803
Sm 0.501 0.834 0.335
Po 0.000 0.068 0.148
Po 0.496 0.714 0.728
Po 0.002 0.277 0.553
Po 0.002 0.977 0.421
Po 0.500 0.566 0.149
Po 0.998 0.237 0.717
Po 0.000 0.761 0.588
Po 0.502 0.481 0.418
P 0.999 0.842 0.859
P 0.998 0.455 0.011
P 0.503 0.181 0.286
P 0.499 0.334 0.862
P 0.499 0.953 0.012
P 0.002 0.682 0.284
Ca has 6 P at 2.98–3.08 Å; Sm has 6 or 7 Po/P at 2.70–3.28 Å.
Volume 28.02 Å³/atom. Energy +1.6 meV/atom.
By those neighbours, the Ca polyhedra share edges with one another and form sheets; the Sm polyhedra share corners, edges and faces with one another and form sheets. All the bonds between cations and anions together form a three-dimensional network.

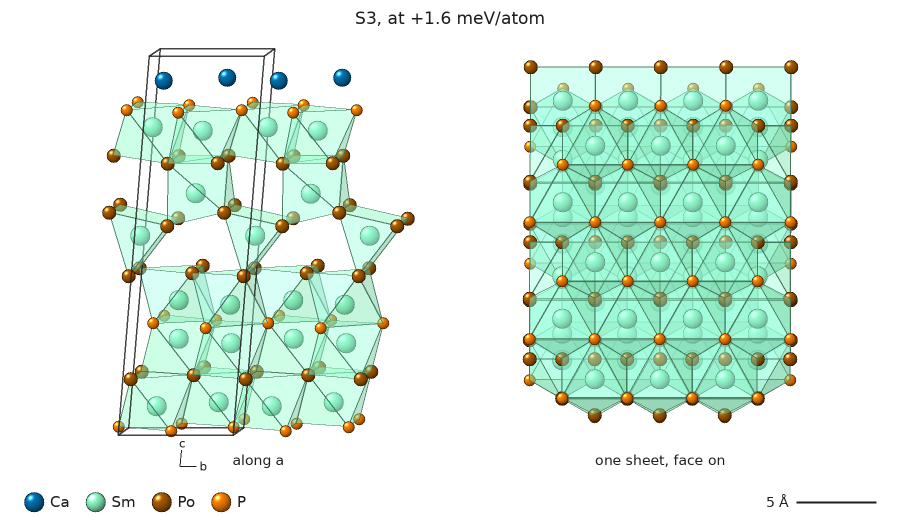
S3, at +1.6 meV/atom, seen along a (left) and as one sheet, face on (right), with its conventional cell outlined. Polyhedra are drawn round Sm, and the bonds of Ca are left out.

S4, with 52 atoms in the cell that was calculated:
P1; a 7.312, b 8.262, c 24.371, α 90.0, β 97.7, γ 90.0
Ca 0.623 0.000 0.067
Ca 0.117 0.750 0.066
Ca 0.625 0.500 0.066
Ca 0.118 0.249 0.066
Sm 0.066 0.501 0.376
Sm 0.316 0.750 0.769
Sm 0.231 0.500 0.935
Sm 0.508 0.744 0.196
Sm 0.271 0.751 0.668
Sm 0.467 0.500 0.379
Sm 0.818 0.000 0.769
Sm 0.723 0.750 0.935
Sm 0.023 0.501 0.198
Sm 0.773 0.000 0.666
Sm 0.035 0.001 0.492
Sm 0.316 0.250 0.769
Sm 0.230 0.000 0.935
Sm 0.509 0.255 0.196
Sm 0.272 0.250 0.668
Sm 0.469 0.002 0.376
Sm 0.817 0.500 0.768
Sm 0.723 0.250 0.935
Sm 0.019 0.000 0.198
Sm 0.771 0.500 0.666
Po 0.022 0.750 0.855
Po 0.708 0.999 0.272
Po 0.297 0.752 0.451
Po 0.907 0.753 0.583
Po 0.522 0.000 0.854
Po 0.235 0.746 0.286
Po 0.781 0.752 0.408
Po 0.392 0.000 0.586
Po 0.022 0.250 0.855
Po 0.723 0.499 0.277
Po 0.297 0.248 0.451
Po 0.907 0.246 0.583
Po 0.523 0.500 0.854
Po 0.234 0.254 0.286
Po 0.782 0.248 0.408
Po 0.401 0.500 0.589
P 0.824 0.750 0.143
P 0.421 0.750 0.991
P 0.123 0.000 0.719
P 0.318 0.500 0.139
P 0.919 0.000 0.990
P 0.625 0.750 0.718
P 0.824 0.251 0.143
P 0.421 0.250 0.991
P 0.123 0.500 0.718
P 0.318 0.000 0.142
P 0.919 0.500 0.989
P 0.625 0.249 0.718
Ca has 6 P at 2.99–3.06 Å; Sm has 6 or 7 Po/P at 2.68–3.35 Å.
Volume 28.06 Å³/atom. Energy +2.3 meV/atom.
By those neighbours, the Ca polyhedra share edges with one another and form sheets; the Sm polyhedra share corners, edges and faces with one another and form sheets. All the bonds between cations and anions together form a three-dimensional network.

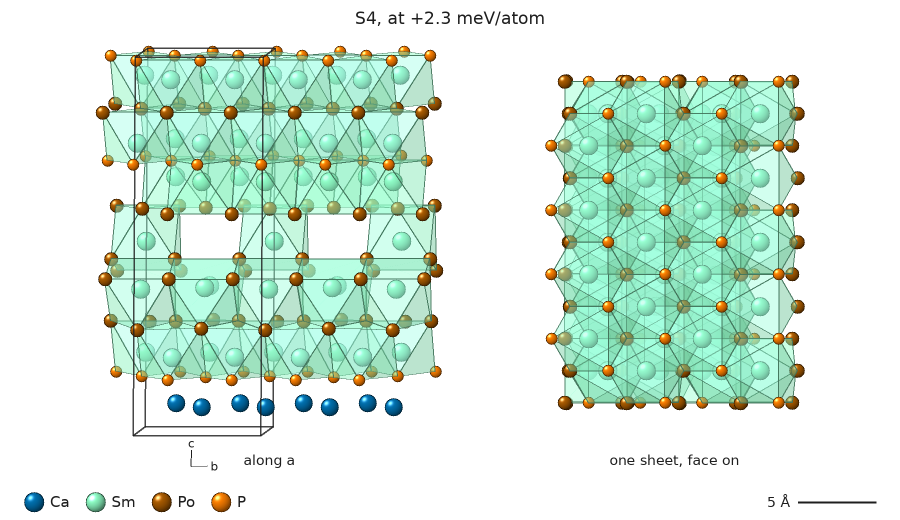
S4, at +2.3 meV/atom, seen along a (left) and as one sheet, face on (right), with its conventional cell outlined. Polyhedra are drawn round Sm, and the bonds of Ca are left out.

S5, with 52 atoms in the cell that was calculated:
P1; a 7.405, b 8.289, c 23.867, α 90.0, β 83.0, γ 90.0
Ca 0.442 0.752 0.939
Ca 0.933 0.986 0.943
Ca 0.464 0.249 0.944
Ca 0.933 0.515 0.944
Sm 0.747 0.738 0.515
Sm 0.159 0.993 0.232
Sm 0.084 0.750 0.076
Sm 0.357 0.524 0.800
Sm 0.121 0.999 0.336
Sm 0.215 0.764 0.629
Sm 0.651 0.750 0.231
Sm 0.544 0.983 0.075
Sm 0.825 0.741 0.804
Sm 0.614 0.751 0.333
Sm 0.755 0.261 0.515
Sm 0.159 0.507 0.232
Sm 0.055 0.249 0.070
Sm 0.356 0.978 0.801
Sm 0.122 0.500 0.335
Sm 0.204 0.233 0.628
Sm 0.658 0.250 0.232
Sm 0.544 0.517 0.075
Sm 0.796 0.259 0.799
Sm 0.616 0.249 0.333
Po 0.860 0.502 0.150
Po 0.546 0.755 0.712
Po 0.000 0.505 0.564
Po 0.754 0.001 0.419
Po 0.050 0.502 0.722
Po 0.486 0.005 0.568
Po 0.254 0.750 0.419
Po 0.859 0.998 0.150
Po 0.515 0.250 0.718
Po 0.989 0.996 0.561
Po 0.753 0.501 0.417
Po 0.141 0.253 0.864
Po 0.353 0.250 0.151
Po 0.037 0.999 0.726
Po 0.477 0.495 0.576
Po 0.253 0.250 0.419
P 0.640 0.501 0.865
P 0.248 0.500 0.015
P 0.963 0.750 0.285
P 0.139 0.748 0.862
P 0.353 0.751 0.153
P 0.745 0.751 0.018
P 0.466 0.001 0.283
P 0.645 0.998 0.863
P 0.248 0.001 0.015
P 0.968 0.250 0.284
P 0.743 0.250 0.019
P 0.467 0.499 0.283
Ca has 6 Po/P at 2.88–3.22 Å; Sm has 6 or 7 Po/P at 2.69–3.33 Å.
Volume 27.96 Å³/atom. Energy +2.7 meV/atom.
By those neighbours, the Ca polyhedra share edges with one another and form sheets; the Sm polyhedra share corners, edges and faces with one another and form sheets. All the bonds between cations and anions together form a three-dimensional network.

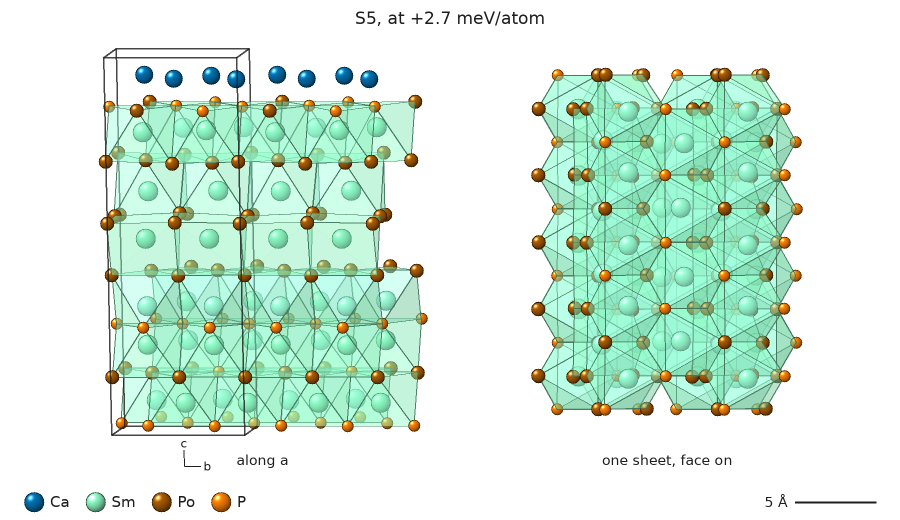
S5, at +2.7 meV/atom, seen along a (left) and as one sheet, face on (right), with its conventional cell outlined. Polyhedra are drawn round Sm, and the bonds of Ca are left out.

S6, with 52 atoms in the cell that was calculated:
P1; a 8.242, b 8.405, c 24.280, α 97.2, β 90.0, γ 119.3
Ca 0.214 0.892 0.941
Ca 0.680 0.359 0.941
Ca 0.678 0.891 0.940
Ca 0.190 0.382 0.935
Sm 0.980 0.451 0.512
Sm 0.596 0.193 0.228
Sm 0.910 0.288 0.071
Sm 0.491 0.992 0.803
Sm 0.620 0.240 0.328
Sm 0.744 0.005 0.622
Sm 0.100 0.686 0.227
Sm 0.379 0.757 0.072
Sm 0.998 0.453 0.797
Sm 0.119 0.738 0.331
Sm 0.468 0.451 0.513
Sm 0.099 0.198 0.227
Sm 0.378 0.289 0.071
Sm 0.004 0.003 0.800
Sm 0.118 0.237 0.327
Sm 0.258 0.004 0.622
Sm 0.586 0.685 0.227
Sm 0.888 0.778 0.066
Sm 0.456 0.456 0.797
Sm 0.619 0.738 0.331
Po 0.744 0.486 0.146
Po 0.137 0.774 0.726
Po 0.586 0.172 0.544
Po 0.301 0.598 0.419
Po 0.240 0.982 0.146
Po 0.626 0.253 0.713
Po 0.344 0.688 0.591
Po 0.308 0.117 0.409
Po 0.837 0.670 0.863
Po 0.639 0.778 0.727
Po 0.083 0.167 0.544
Po 0.801 0.598 0.419
Po 0.742 0.983 0.147
Po 0.123 0.244 0.706
Po 0.846 0.693 0.589
Po 0.809 0.117 0.409
P 0.336 0.675 0.859
P 0.544 0.087 0.018
P 0.444 0.387 0.279
P 0.837 0.176 0.862
P 0.042 0.583 0.012
P 0.443 0.885 0.280
P 0.244 0.487 0.148
P 0.041 0.082 0.011
P 0.944 0.387 0.279
P 0.340 0.179 0.863
P 0.541 0.582 0.012
P 0.941 0.881 0.278
Ca has 6 Po/P at 2.91–3.19 Å; Sm has 6 or 7 Po/P at 2.68–3.40 Å.
Volume 27.90 Å³/atom. Energy +3.3 meV/atom.
By those neighbours, the Ca polyhedra share edges with one another and form sheets; the Sm polyhedra share corners, edges and faces with one another and form sheets. All the bonds between cations and anions together form a three-dimensional network.

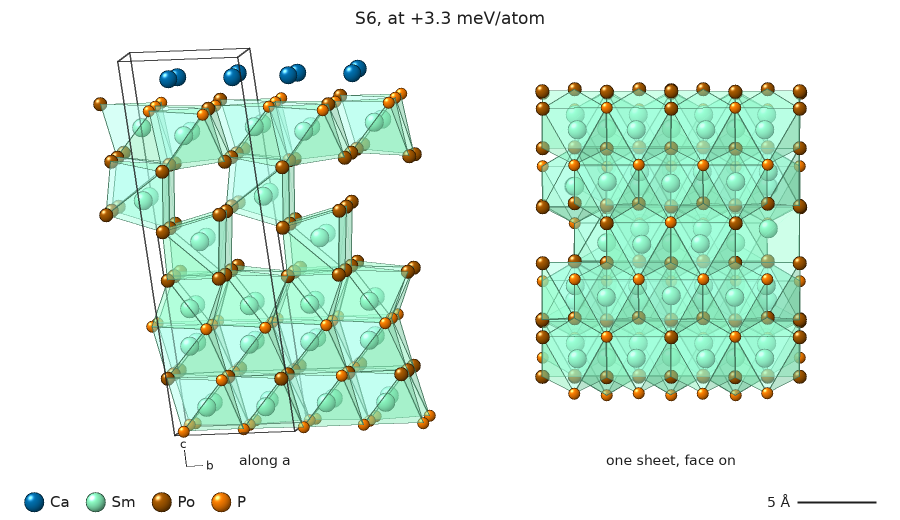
S6, at +3.3 meV/atom, seen along a (left) and as one sheet, face on (right), with its conventional cell outlined. Polyhedra are drawn round Sm, and the bonds of Ca are left out.

S7, with 52 atoms in the cell that was calculated:
P1; a 8.238, b 8.405, c 24.355, α 96.0, β 90.0, γ 119.3
Ca 0.829 0.632 0.070
Ca 0.808 0.115 0.066
Ca 0.305 0.632 0.070
Ca 0.300 0.101 0.069
Sm 0.002 0.005 0.484
Sm 0.912 0.325 0.770
Sm 0.077 0.215 0.927
Sm 0.997 0.495 0.198
Sm 0.897 0.292 0.671
Sm 0.231 0.455 0.374
Sm 0.915 0.836 0.777
Sm 0.115 0.726 0.934
Sm 0.005 0.019 0.200
Sm 0.896 0.790 0.660
Sm 0.503 0.006 0.483
Sm 0.412 0.325 0.769
Sm 0.637 0.212 0.928
Sm 0.498 0.496 0.197
Sm 0.393 0.290 0.670
Sm 0.726 0.455 0.375
Sm 0.419 0.833 0.771
Sm 0.631 0.767 0.927
Sm 0.516 0.019 0.200
Sm 0.395 0.789 0.669
Po 0.849 0.700 0.273
Po 0.893 0.285 0.453
Po 0.219 0.933 0.579
Po 0.763 0.526 0.854
Po 0.864 0.227 0.288
Po 0.133 0.767 0.409
Po 0.707 0.414 0.590
Po 0.269 0.033 0.856
Po 0.462 0.424 0.991
Po 0.351 0.700 0.273
Po 0.392 0.285 0.453
Po 0.715 0.935 0.579
Po 0.265 0.528 0.852
Po 0.363 0.225 0.286
Po 0.635 0.769 0.409
Po 0.211 0.423 0.591
P 0.161 0.823 0.146
P 0.764 0.031 0.848
P 0.963 0.425 0.992
P 0.568 0.136 0.719
P 0.155 0.312 0.140
P 0.962 0.921 0.990
P 0.067 0.646 0.720
P 0.660 0.820 0.143
P 0.065 0.130 0.720
P 0.656 0.312 0.140
P 0.458 0.920 0.991
P 0.578 0.643 0.720
Ca has 6 Po/P at 2.93–3.19 Å; Sm has 6 or 7 Po/P at 2.69–3.28 Å.
Volume 28.07 Å³/atom. Energy +4.8 meV/atom.
By those neighbours, the Ca polyhedra share edges with one another and form sheets; the Sm polyhedra share corners, edges and faces with one another and form sheets. All the bonds between cations and anions together form a three-dimensional network.

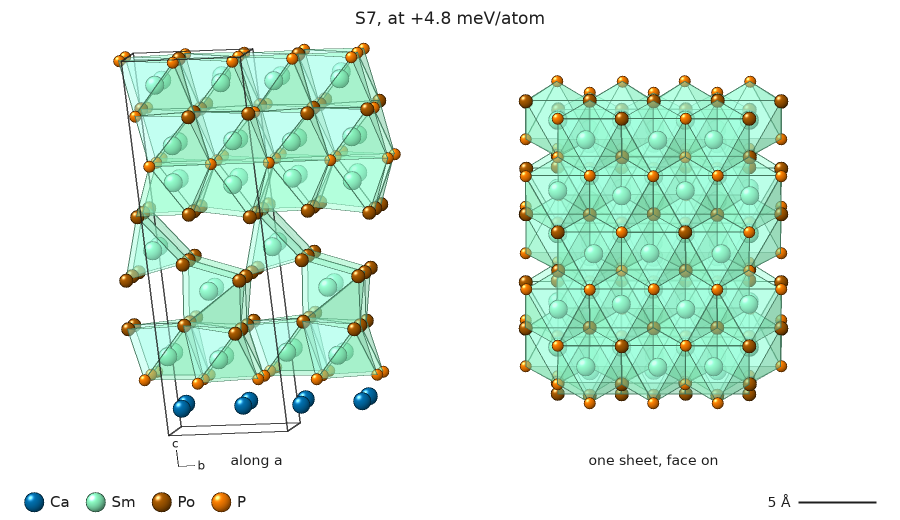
S7, at +4.8 meV/atom, seen along a (left) and as one sheet, face on (right), with its conventional cell outlined. Polyhedra are drawn round Sm, and the bonds of Ca are left out.

S8, with 26 atoms in the cell that was calculated:
P1; a 4.228, b 7.282, c 24.263, α 98.5, β 94.9, γ 90.2
Ca 0.010 0.577 0.022
Ca 0.510 0.082 0.020
Sm 0.292 0.530 0.583
Sm 0.658 0.561 0.319
Sm 0.077 0.309 0.153
Sm 0.452 0.356 0.891
Sm 0.709 0.613 0.421
Sm 0.866 0.106 0.730
Sm 0.159 0.062 0.318
Sm 0.576 0.814 0.153
Sm 0.941 0.840 0.891
Sm 0.211 0.109 0.420
Po 0.617 0.186 0.234
Po 0.911 0.472 0.809
Po 0.827 0.729 0.656
Po 0.751 0.317 0.506
Po 0.116 0.686 0.233
Po 0.404 0.974 0.809
Po 0.330 0.220 0.655
Po 0.250 0.820 0.505
P 0.472 0.709 0.948
P 0.550 0.448 0.098
P 0.182 0.420 0.370
P 0.976 0.208 0.945
P 0.049 0.948 0.097
P 0.683 0.920 0.369
Ca has 6 P at 3.01–3.07 Å; Sm has 6 Po/P at 2.71–3.20 Å.
Volume 28.31 Å³/atom. Energy +4.8 meV/atom.
By those neighbours, the Ca polyhedra share edges with one another and form sheets; the Sm polyhedra share corners, edges and faces with one another and form sheets. All the bonds between cations and anions together form a three-dimensional network.

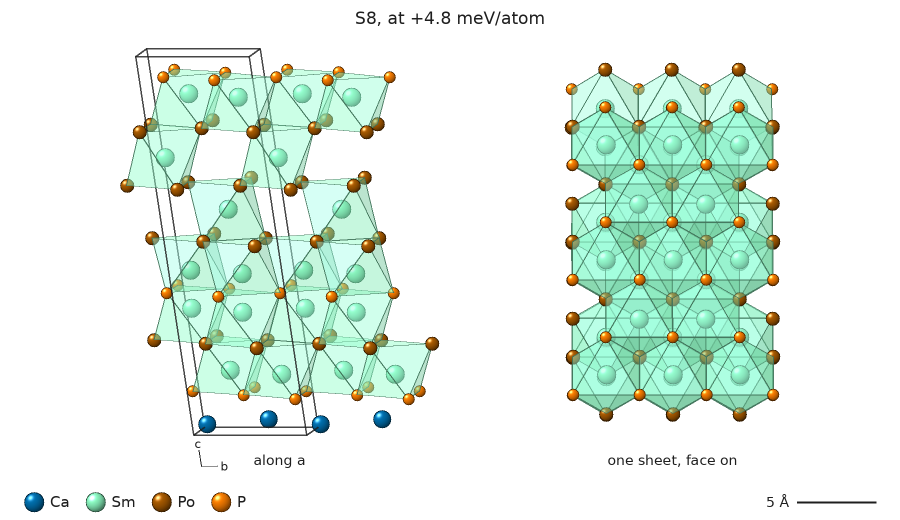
S8, at +4.8 meV/atom, seen along a (left) and as one sheet, face on (right), with its conventional cell outlined. Polyhedra are drawn round Sm, and the bonds of Ca are left out.

S9, with 26 atoms in the cell that was calculated:
P1; a 4.134, b 7.380, c 24.049, α 96.4, β 90.0, γ 90.2
Ca 0.000 0.342 0.065
Ca 0.500 0.832 0.068
Sm 0.999 0.631 0.485
Sm 0.501 0.402 0.766
Sm 0.000 0.628 0.933
Sm 0.500 0.534 0.200
Sm 0.500 0.359 0.663
Sm 0.997 0.090 0.372
Sm 0.001 0.900 0.768
Sm 0.500 0.119 0.934
Sm 0.998 0.062 0.196
Sm 0.000 0.867 0.667
Po 0.500 0.764 0.851
Po 0.000 0.398 0.283
Po 0.501 0.371 0.425
Po 0.502 0.666 0.582
Po 0.000 0.265 0.853
Po 0.498 0.922 0.278
Po 0.502 0.886 0.442
Po 0.000 0.162 0.579
P 0.499 0.198 0.138
P 0.499 0.475 0.989
P 0.002 0.552 0.714
P 0.000 0.694 0.145
P 0.999 0.973 0.990
P 0.502 0.055 0.717
Ca has 6 P at 2.99–3.09 Å; Sm has 6 or 7 Po/P at 2.69–3.28 Å.
Volume 28.05 Å³/atom. Energy +5.1 meV/atom.
By those neighbours, the Ca polyhedra share edges with one another and form sheets; the Sm polyhedra share corners, edges and faces with one another and form sheets. All the bonds between cations and anions together form a three-dimensional network.

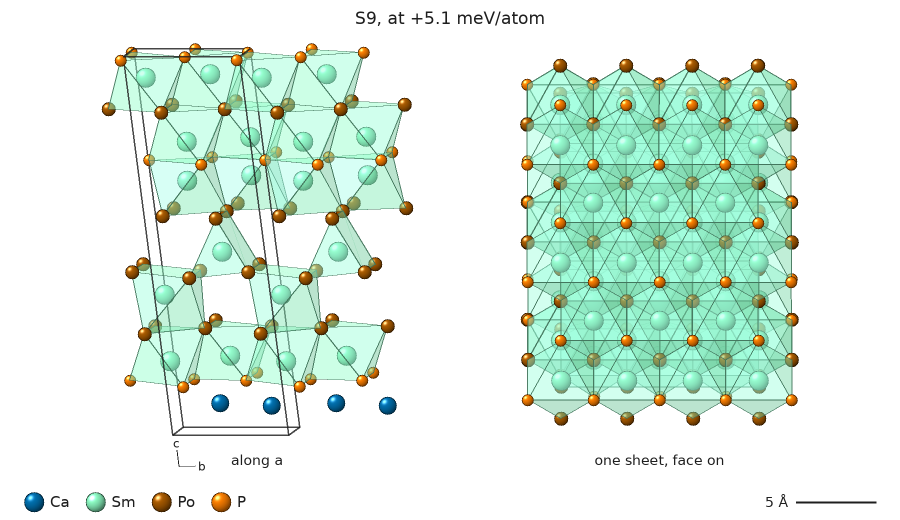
S9, at +5.1 meV/atom, seen along a (left) and as one sheet, face on (right), with its conventional cell outlined. Polyhedra are drawn round Sm, and the bonds of Ca are left out.

S10, with 26 atoms in the cell that was calculated:
P1; a 4.119, b 7.383, c 24.102, α 95.6, β 90.0, γ 90.2
Ca 0.000 0.338 0.063
Ca 0.501 0.833 0.064
Sm 0.999 0.656 0.482
Sm 0.501 0.416 0.763
Sm 0.000 0.632 0.931
Sm 0.499 0.531 0.196
Sm 0.500 0.379 0.661
Sm 0.996 0.112 0.369
Sm 0.001 0.914 0.765
Sm 0.501 0.127 0.931
Sm 0.999 0.049 0.194
Sm 0.000 0.886 0.664
Po 0.500 0.774 0.849
Po 0.000 0.385 0.275
Po 0.499 0.410 0.416
Po 0.502 0.686 0.580
Po 0.000 0.275 0.850
Po 0.499 0.909 0.277
Po 0.501 0.929 0.445
Po 0.000 0.187 0.578
P 0.499 0.192 0.136
P 0.499 0.478 0.986
P 0.002 0.570 0.712
P 0.000 0.691 0.141
P 0.999 0.976 0.987
P 0.502 0.072 0.714
Ca has 6 P at 2.98–3.08 Å; Sm has 6 or 7 Po/P at 2.70–3.29 Å.
Volume 28.05 Å³/atom. Energy +5.1 meV/atom.
By those neighbours, the Ca polyhedra share edges with one another and form sheets; the Sm polyhedra share corners, edges and faces with one another and form sheets. All the bonds between cations and anions together form a three-dimensional network.

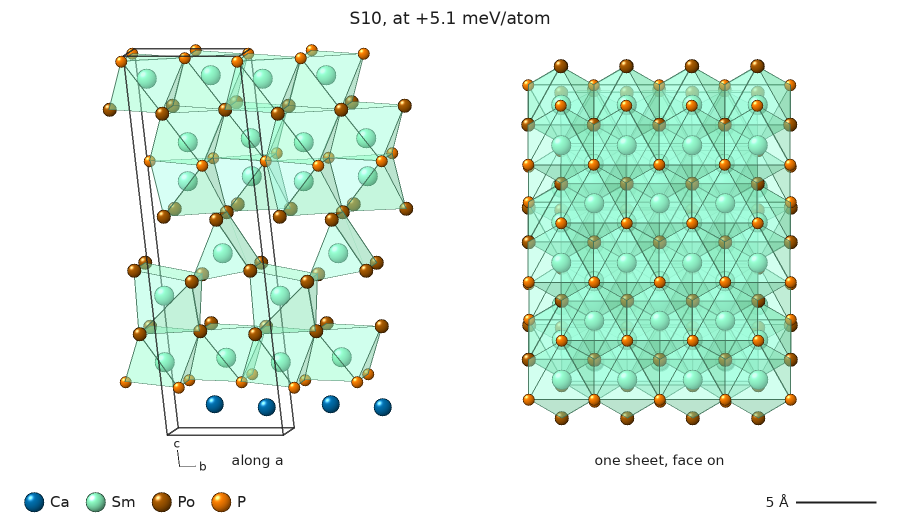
S10, at +5.1 meV/atom, seen along a (left) and as one sheet, face on (right), with its conventional cell outlined. Polyhedra are drawn round Sm, and the bonds of Ca are left out.

S11, with 52 atoms in the cell that was calculated:
P1; a 7.313, b 8.273, c 24.725, α 80.4, β 82.3, γ 89.9
Ca 0.306 0.288 0.940
Ca 0.810 0.037 0.941
Ca 0.306 0.787 0.941
Ca 0.810 0.537 0.941
Sm 0.744 0.442 0.635
Sm 0.348 0.389 0.238
Sm 0.582 0.722 0.072
Sm 0.539 0.102 0.810
Sm 0.299 0.336 0.340
Sm 0.144 0.449 0.626
Sm 0.844 0.639 0.237
Sm 0.086 0.472 0.073
Sm 0.026 0.351 0.811
Sm 0.801 0.588 0.339
Sm 0.711 0.004 0.513
Sm 0.348 0.889 0.238
Sm 0.583 0.222 0.072
Sm 0.536 0.604 0.810
Sm 0.300 0.839 0.340
Sm 0.148 0.941 0.631
Sm 0.845 0.140 0.237
Sm 0.085 0.972 0.073
Sm 0.028 0.854 0.811
Sm 0.799 0.089 0.339
Po 0.717 0.432 0.153
Po 0.398 0.392 0.731
Po 0.458 0.208 0.600
Po 0.598 0.293 0.423
Po 0.217 0.681 0.153
Po 0.912 0.149 0.722
Po 0.974 0.227 0.557
Po 0.098 0.549 0.419
Po 0.717 0.931 0.153
Po 0.389 0.890 0.735
Po 0.460 0.708 0.599
Po 0.599 0.802 0.423
Po 0.217 0.181 0.153
Po 0.911 0.643 0.723
Po 0.972 0.734 0.558
Po 0.086 0.048 0.421
P 0.174 0.075 0.866
P 0.440 0.500 0.016
P 0.492 0.613 0.289
P 0.675 0.324 0.867
P 0.940 0.750 0.017
P 0.994 0.364 0.287
P 0.173 0.574 0.866
P 0.440 0.000 0.016
P 0.493 0.113 0.288
P 0.676 0.824 0.866
P 0.940 0.250 0.017
P 0.994 0.864 0.287
Ca has 6 P at 2.99–3.06 Å; Sm has 6 or 7 Po/P at 2.69–3.41 Å.
Volume 28.10 Å³/atom. Energy +6.1 meV/atom.
By those neighbours, the Ca polyhedra share edges with one another and form sheets; the Sm polyhedra share corners, edges and faces with one another and form sheets. All the bonds between cations and anions together form a three-dimensional network.

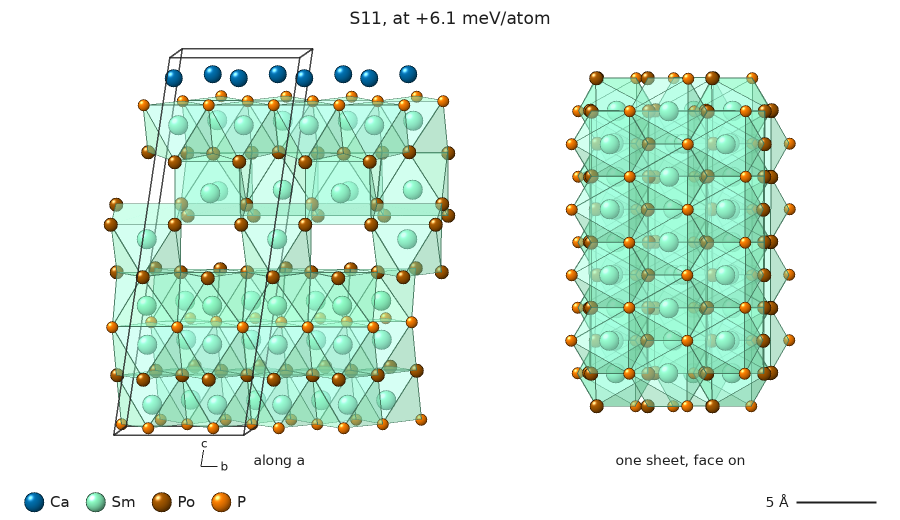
S11, at +6.1 meV/atom, seen along a (left) and as one sheet, face on (right), with its conventional cell outlined. Polyhedra are drawn round Sm, and the bonds of Ca are left out.

S12, with 52 atoms in the cell that was calculated:
P1; a 7.250, b 8.201, c 24.883, α 99.4, β 98.0, γ 90.0
Ca 0.367 0.463 0.432
Ca 0.879 0.215 0.435
Ca 0.367 0.963 0.432
Ca 0.879 0.714 0.434
Sm 0.962 0.760 0.012
Sm 0.343 0.252 0.012
Sm 0.761 0.533 0.564
Sm 0.487 0.148 0.303
Sm 0.739 0.910 0.827
Sm 0.505 0.804 0.127
Sm 0.183 0.109 0.730
Sm 0.279 0.781 0.565
Sm 0.964 0.901 0.301
Sm 0.230 0.158 0.831
Sm 0.957 0.249 0.011
Sm 0.695 0.364 0.731
Sm 0.761 0.026 0.564
Sm 0.487 0.649 0.303
Sm 0.744 0.412 0.830
Sm 0.520 0.321 0.132
Sm 0.186 0.618 0.731
Sm 0.285 0.279 0.565
Sm 0.960 0.396 0.300
Sm 0.239 0.669 0.832
Po 0.979 0.820 0.646
Po 0.274 0.361 0.228
Po 0.665 0.021 0.046
Po 0.110 0.961 0.924
Po 0.484 0.065 0.649
Po 0.750 0.102 0.213
Po 0.191 0.047 0.093
Po 0.608 0.200 0.911
Po 0.978 0.320 0.644
Po 0.273 0.860 0.227
Po 0.665 0.519 0.043
Po 0.109 0.456 0.923
Po 0.483 0.577 0.649
Po 0.757 0.605 0.213
Po 0.185 0.541 0.091
Po 0.620 0.704 0.910
P 0.166 0.176 0.356
P 0.573 0.751 0.507
P 0.877 0.131 0.779
P 0.676 0.928 0.361
P 0.079 0.002 0.511
P 0.388 0.888 0.780
P 0.165 0.676 0.355
P 0.576 0.251 0.508
P 0.883 0.643 0.780
P 0.675 0.427 0.361
P 0.079 0.503 0.511
P 0.381 0.387 0.780
Ca has 6 P at 2.98–3.05 Å; Sm has 6 or 7 Po/P at 2.59–3.33 Å.
Volume 27.79 Å³/atom. Energy +6.3 meV/atom.
By those neighbours, the Ca polyhedra share edges with one another and form sheets; the Sm polyhedra share corners, edges and faces with one another and form sheets. All the bonds between cations and anions together form a three-dimensional network.

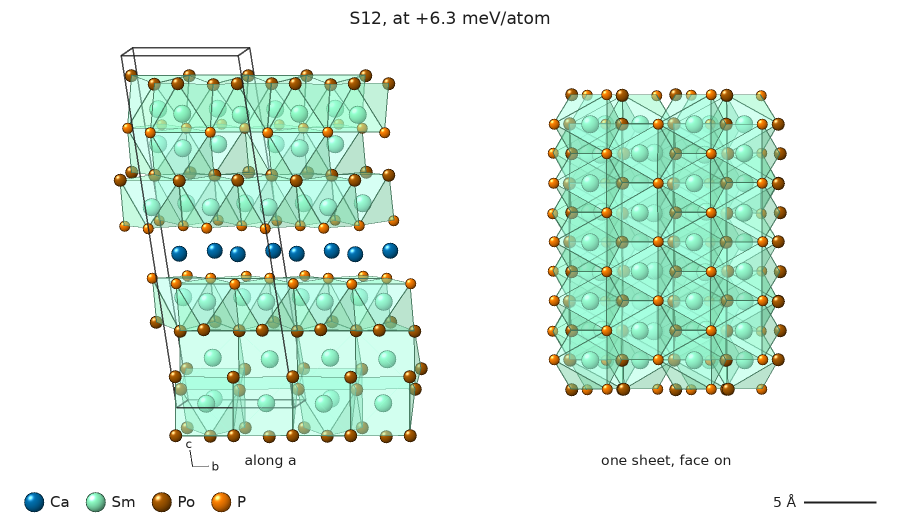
S12, at +6.3 meV/atom, seen along a (left) and as one sheet, face on (right), with its conventional cell outlined. Polyhedra are drawn round Sm, and the bonds of Ca are left out.

S13, with 26 atoms in the cell that was calculated:
P1; a 4.140, b 7.368, c 24.014, α 83.1, β 90.0, γ 89.9
Ca 0.014 0.360 0.938
Ca 0.515 0.848 0.935
Sm 0.014 0.635 0.518
Sm 0.513 0.409 0.238
Sm 0.014 0.641 0.070
Sm 0.515 0.553 0.802
Sm 0.514 0.360 0.342
Sm 0.015 0.096 0.632
Sm 0.013 0.907 0.236
Sm 0.514 0.130 0.070
Sm 0.014 0.084 0.807
Sm 0.013 0.872 0.337
Po 0.514 0.772 0.152
Po 0.017 0.421 0.717
Po 0.513 0.358 0.568
Po 0.513 0.675 0.421
Po 0.014 0.274 0.151
Po 0.515 0.948 0.726
Po 0.514 0.868 0.570
Po 0.014 0.159 0.426
P 0.513 0.217 0.865
P 0.513 0.490 0.015
P 0.013 0.555 0.290
P 0.013 0.713 0.858
P 0.013 0.988 0.013
P 0.513 0.061 0.287
Ca has 6 P at 2.98–3.09 Å; Sm has 6 or 7 Po/P at 2.69–3.33 Å.
Volume 27.98 Å³/atom. Energy +6.3 meV/atom.
By those neighbours, the Ca polyhedra share edges with one another and form sheets; the Sm polyhedra share corners, edges and faces with one another and form sheets. All the bonds between cations and anions together form a three-dimensional network.

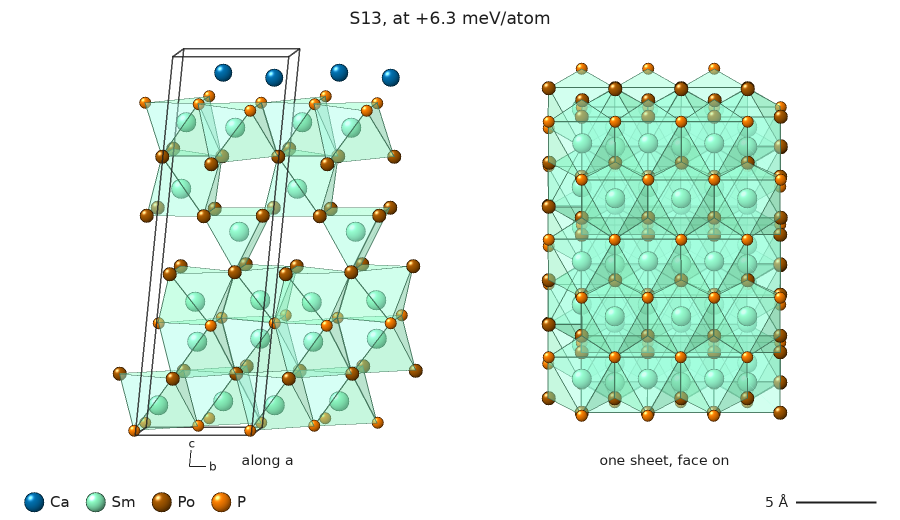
S13, at +6.3 meV/atom, seen along a (left) and as one sheet, face on (right), with its conventional cell outlined. Polyhedra are drawn round Sm, and the bonds of Ca are left out.

S14, with 52 atoms in the cell that was calculated:
P1; a 7.387, b 8.226, c 24.443, α 99.7, β 95.5, γ 90.0
Ca 0.340 0.727 0.934
Ca 0.840 0.963 0.932
Ca 0.360 0.227 0.931
Ca 0.841 0.490 0.932
Sm 0.995 0.529 0.515
Sm 0.626 0.136 0.232
Sm 0.676 0.299 0.076
Sm 0.474 0.913 0.802
Sm 0.656 0.179 0.333
Sm 0.539 0.563 0.626
Sm 0.131 0.375 0.228
Sm 0.253 0.036 0.074
Sm 0.960 0.667 0.800
Sm 0.162 0.425 0.332
Sm 0.995 0.008 0.515
Sm 0.626 0.618 0.232
Sm 0.728 0.795 0.066
Sm 0.472 0.411 0.802
Sm 0.654 0.677 0.333
Sm 0.539 0.087 0.626
Sm 0.123 0.876 0.230
Sm 0.253 0.562 0.074
Sm 0.960 0.157 0.801
Sm 0.160 0.928 0.332
Po 0.924 0.087 0.147
Po 0.278 0.622 0.725
Po 0.726 0.285 0.549
Po 0.015 0.218 0.418
Po 0.032 0.266 0.010
Po 0.750 0.868 0.714
Po 0.232 0.302 0.582
Po 0.513 0.468 0.415
Po 0.923 0.582 0.147
Po 0.276 0.123 0.725
Po 0.717 0.786 0.551
Po 0.016 0.718 0.416
Po 0.447 0.838 0.153
Po 0.759 0.368 0.716
Po 0.242 0.803 0.586
Po 0.513 0.968 0.414
P 0.153 0.940 0.858
P 0.539 0.518 0.009
P 0.819 0.403 0.283
P 0.655 0.691 0.859
P 0.411 0.336 0.149
P 0.313 0.151 0.281
P 0.150 0.440 0.856
P 0.538 0.014 0.009
P 0.812 0.902 0.282
P 0.661 0.191 0.860
P 0.043 0.767 0.013
P 0.312 0.651 0.281
Ca has 6 Po/P at 2.88–3.22 Å; Sm has 6 or 7 Po/P at 2.67–3.30 Å.
Volume 28.02 Å³/atom. Energy +6.7 meV/atom.
By those neighbours, the Ca polyhedra share edges with one another and form sheets; the Sm polyhedra share corners, edges and faces with one another and form sheets. All the bonds between cations and anions together form a three-dimensional network.

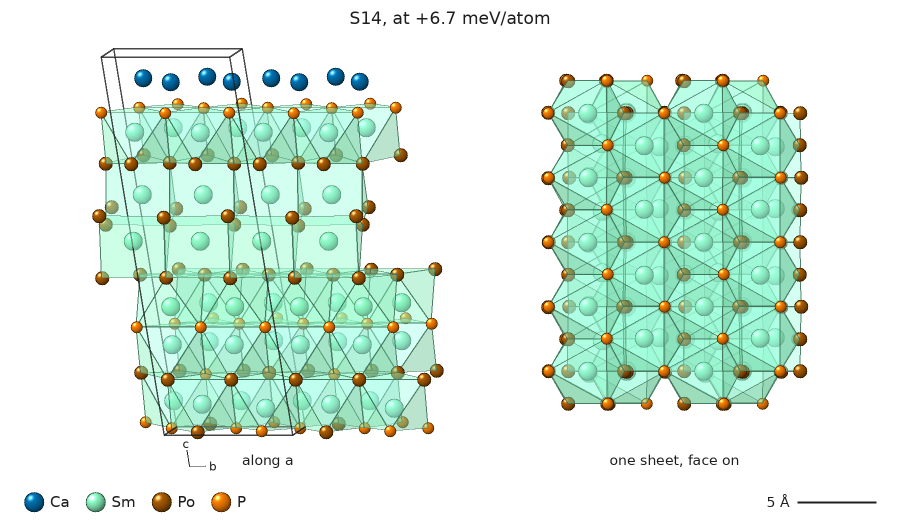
S14, at +6.7 meV/atom, seen along a (left) and as one sheet, face on (right), with its conventional cell outlined. Polyhedra are drawn round Sm, and the bonds of Ca are left out.

S15, with 52 atoms in the cell that was calculated:
P1; a 7.311, b 8.307, c 24.259, α 89.9, β 82.4, γ 89.8
Ca 0.322 0.234 0.947
Ca 0.825 0.996 0.945
Ca 0.326 0.761 0.945
Ca 0.803 0.499 0.948
Sm 0.724 0.250 0.517
Sm 0.361 0.990 0.233
Sm 0.603 0.247 0.074
Sm 0.585 0.489 0.804
Sm 0.316 0.994 0.336
Sm 0.176 0.248 0.627
Sm 0.860 0.246 0.235
Sm 0.106 0.979 0.078
Sm 0.026 0.226 0.806
Sm 0.818 0.246 0.336
Sm 0.726 0.747 0.515
Sm 0.361 0.502 0.233
Sm 0.569 0.745 0.078
Sm 0.548 0.005 0.811
Sm 0.316 0.496 0.335
Sm 0.743 0.750 0.635
Sm 0.871 0.747 0.232
Sm 0.105 0.515 0.077
Sm 0.020 0.773 0.805
Sm 0.822 0.746 0.332
Po 0.186 0.499 0.868
Po 0.731 0.498 0.153
Po 0.397 0.246 0.733
Po 0.487 0.490 0.594
Po 0.627 0.994 0.422
Po 0.234 0.247 0.153
Po 0.934 0.504 0.720
Po 0.993 0.998 0.552
Po 0.111 0.246 0.417
Po 0.730 0.994 0.153
Po 0.419 0.748 0.735
Po 0.489 0.004 0.591
Po 0.625 0.499 0.422
Po 0.899 0.008 0.717
Po 0.992 0.496 0.554
Po 0.105 0.745 0.417
P 0.449 0.498 0.019
P 0.506 0.245 0.286
P 0.687 0.247 0.871
P 0.958 0.248 0.023
P 0.011 0.997 0.284
P 0.184 0.999 0.868
P 0.455 0.997 0.020
P 0.512 0.745 0.286
P 0.686 0.748 0.868
P 0.230 0.746 0.157
P 0.949 0.748 0.021
P 0.011 0.494 0.283
Ca has 6 Po/P at 2.89–3.18 Å; Sm has 6 or 7 Po/P at 2.67–3.48 Å.
Volume 28.08 Å³/atom. Energy +6.8 meV/atom.
By those neighbours, the Ca polyhedra share edges with one another and form sheets; the Sm polyhedra share corners, edges and faces with one another and form sheets. All the bonds between cations and anions together form a three-dimensional network.

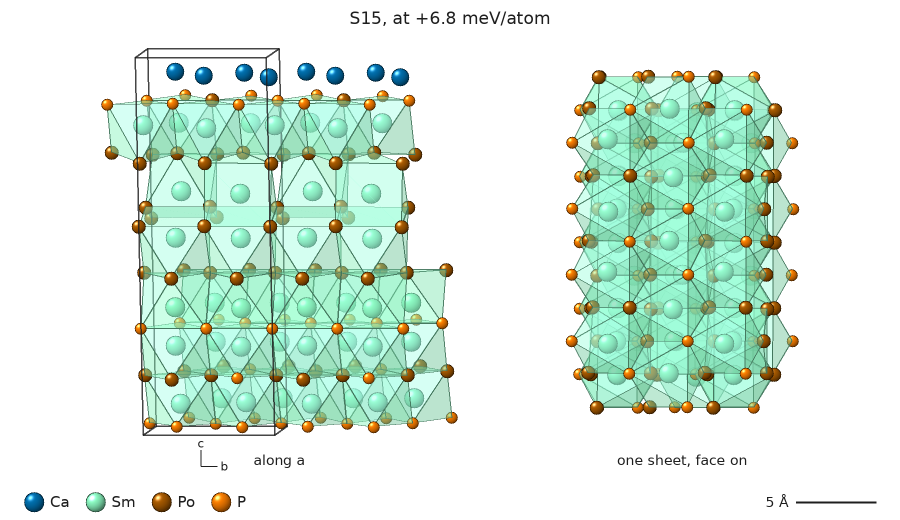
S15, at +6.8 meV/atom, seen along a (left) and as one sheet, face on (right), with its conventional cell outlined. Polyhedra are drawn round Sm, and the bonds of Ca are left out.

S16, with 26 atoms in the cell that was calculated:
P1; a 4.228, b 7.277, c 24.138, α 89.9, β 90.0, γ 90.0
Ca 0.423 0.707 0.063
Ca 0.923 0.199 0.066
Sm 0.923 0.880 0.504
Sm 0.422 0.372 0.771
Sm 0.925 0.533 0.934
Sm 0.923 0.855 0.194
Sm 0.422 0.366 0.670
Sm 0.426 0.383 0.357
Sm 0.923 0.867 0.771
Sm 0.424 0.040 0.933
Sm 0.424 0.384 0.194
Sm 0.924 0.873 0.671
Po 0.423 0.702 0.855
Po 0.421 0.708 0.277
Po 0.922 0.527 0.433
Po 0.423 0.705 0.585
Po 0.922 0.203 0.853
Po 0.925 0.205 0.277
Po 0.422 0.030 0.429
Po 0.920 0.202 0.586
P 0.925 0.537 0.136
P 0.925 0.872 0.988
P 0.923 0.535 0.719
P 0.425 0.035 0.141
P 0.426 0.369 0.989
P 0.424 0.035 0.722
Ca has 6 P at 2.99–3.08 Å; Sm has 6 Po/P at 2.71–3.24 Å.
Volume 28.57 Å³/atom. Energy +7.1 meV/atom.
By those neighbours, the Ca polyhedra share edges with one another and form sheets; the Sm polyhedra share corners, edges and faces with one another and form sheets. All the bonds between cations and anions together form a three-dimensional network.

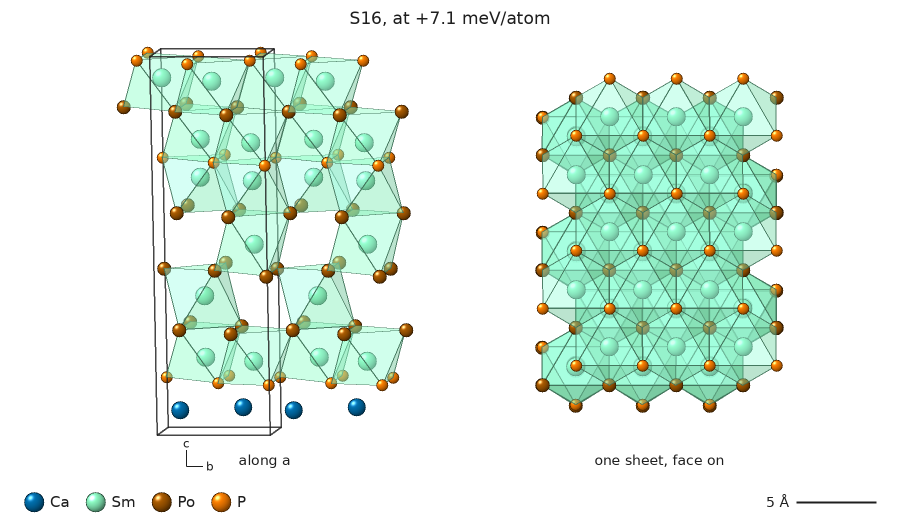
S16, at +7.1 meV/atom, seen along a (left) and as one sheet, face on (right), with its conventional cell outlined. Polyhedra are drawn round Sm, and the bonds of Ca are left out.

S17, with 52 atoms in the cell that was calculated:
P1; a 7.411, b 8.341, c 23.594, α 90.0, β 98.9, γ 90.0
Ca 0.401 0.751 0.933
Ca 0.900 0.986 0.934
Ca 0.426 0.249 0.936
Ca 0.899 0.514 0.935
Sm 0.230 0.763 0.528
Sm 0.384 0.000 0.239
Sm 0.141 0.749 0.070
Sm 0.174 0.525 0.787
Sm 0.443 0.999 0.343
Sm 0.736 0.732 0.634
Sm 0.887 0.750 0.237
Sm 0.637 0.999 0.070
Sm 0.673 0.733 0.799
Sm 0.932 0.749 0.341
Sm 0.195 0.238 0.528
Sm 0.384 0.500 0.239
Sm 0.139 0.250 0.068
Sm 0.205 0.976 0.791
Sm 0.442 0.499 0.344
Sm 0.784 0.270 0.634
Sm 0.886 0.250 0.237
Sm 0.636 0.501 0.070
Sm 0.634 0.269 0.793
Sm 0.934 0.251 0.340
Po 0.011 0.499 0.151
Po 0.337 0.747 0.703
Po 0.485 0.482 0.570
Po 0.145 0.000 0.425
Po 0.510 0.750 0.153
Po 0.977 0.983 0.579
Po 0.647 0.750 0.430
Po 0.011 0.001 0.151
Po 0.279 0.254 0.706
Po 0.496 0.021 0.577
Po 0.147 0.502 0.427
Po 0.041 0.251 0.857
Po 0.509 0.250 0.152
Po 0.802 0.002 0.725
Po 0.983 0.521 0.573
Po 0.655 0.250 0.428
P 0.526 0.501 0.858
P 0.278 0.500 0.012
P 0.242 0.750 0.292
P 0.039 0.748 0.855
P 0.777 0.750 0.013
P 0.813 0.500 0.725
P 0.741 0.000 0.289
P 0.536 0.000 0.856
P 0.278 0.000 0.012
P 0.243 0.250 0.292
P 0.780 0.250 0.012
P 0.739 0.500 0.289
Ca has 6 Po/P at 2.93–3.15 Å; Sm has 6 or 7 Po/P at 2.67–3.59 Å.
Volume 27.71 Å³/atom. Energy +7.5 meV/atom.
By those neighbours, the Ca polyhedra share edges with one another and form sheets; the Sm polyhedra share corners, edges and faces with one another and form sheets. All the bonds between cations and anions together form a three-dimensional network.

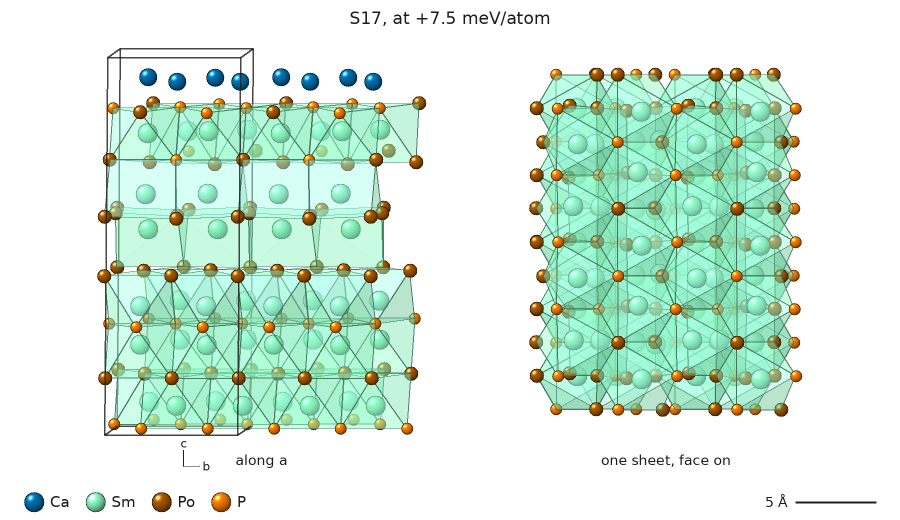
S17, at +7.5 meV/atom, seen along a (left) and as one sheet, face on (right), with its conventional cell outlined. Polyhedra are drawn round Sm, and the bonds of Ca are left out.

S18, with 26 atoms in the cell that was calculated:
P1; a 4.120, b 7.337, c 24.313, α 97.3, β 90.0, γ 90.1
Ca 0.519 0.308 0.060
Ca 0.019 0.808 0.061
Sm 0.521 0.682 0.479
Sm 0.018 0.358 0.762
Sm 0.519 0.587 0.928
Sm 0.021 0.523 0.192
Sm 0.016 0.306 0.659
Sm 0.519 0.128 0.367
Sm 0.519 0.852 0.763
Sm 0.019 0.086 0.928
Sm 0.519 0.030 0.191
Sm 0.518 0.814 0.661
Po 0.018 0.721 0.847
Po 0.519 0.381 0.269
Po 0.022 0.442 0.404
Po 0.018 0.622 0.574
Po 0.518 0.222 0.847
Po 0.018 0.907 0.277
Po 0.021 0.957 0.444
Po 0.515 0.103 0.579
P 0.021 0.171 0.134
P 0.020 0.441 0.984
P 0.518 0.502 0.709
P 0.522 0.673 0.137
P 0.520 0.940 0.984
P 0.019 0.006 0.713
Ca has 6 P at 2.98–3.07 Å; Sm has 6 or 7 Po/P at 2.70–3.30 Å.
Volume 28.04 Å³/atom. Energy +7.6 meV/atom.

S19, with 26 atoms in the cell that was calculated:
P1; a 4.196, b 7.290, c 24.472, α 96.8, β 90.1, γ 90.0
Ca 0.463 0.921 0.710
Ca 0.962 0.417 0.711
Sm 0.968 0.962 0.269
Sm 0.468 0.366 0.004
Sm 0.963 0.137 0.840
Sm 0.958 0.689 0.581
Sm 0.471 0.412 0.104
Sm 0.469 0.503 0.415
Sm 0.967 0.870 0.003
Sm 0.463 0.638 0.840
Sm 0.464 0.209 0.581
Sm 0.969 0.906 0.103
Po 0.466 0.003 0.920
Po 0.460 0.836 0.506
Po 0.969 0.352 0.332
Po 0.468 0.110 0.189
Po 0.967 0.502 0.920
Po 0.965 0.335 0.495
Po 0.472 0.826 0.342
Po 0.972 0.610 0.187
P 0.962 0.056 0.634
P 0.462 0.282 0.785
P 0.969 0.222 0.055
P 0.459 0.554 0.637
P 0.962 0.782 0.785
P 0.468 0.721 0.053
Ca has 6 P at 3.00–3.05 Å; Sm has 6 Po/P at 2.70–3.22 Å.
Volume 28.58 Å³/atom. Energy +7.7 meV/atom.

S20, with 52 atoms in the cell that was calculated:
P1; a 7.347, b 8.244, c 24.193, α 90.0, β 84.5, γ 89.9
Ca 0.313 0.247 0.938
Ca 0.817 0.996 0.938
Ca 0.312 0.746 0.937
Ca 0.817 0.496 0.938
Sm 0.671 0.245 0.524
Sm 0.395 0.995 0.237
Sm 0.607 0.245 0.070
Sm 0.526 0.493 0.807
Sm 0.355 0.994 0.340
Sm 0.131 0.244 0.629
Sm 0.892 0.245 0.235
Sm 0.110 0.995 0.071
Sm 0.020 0.246 0.807
Sm 0.866 0.245 0.336
Sm 0.669 0.744 0.516
Sm 0.395 0.495 0.237
Sm 0.608 0.745 0.070
Sm 0.527 0.998 0.808
Sm 0.355 0.496 0.340
Sm 0.692 0.746 0.634
Sm 0.892 0.745 0.235
Sm 0.110 0.495 0.071
Sm 0.010 0.748 0.806
Sm 0.864 0.745 0.336
Po 0.751 0.495 0.151
Po 0.369 0.247 0.730
Po 0.422 0.496 0.586
Po 0.669 0.997 0.421
Po 0.253 0.245 0.152
Po 0.875 0.496 0.723
Po 0.933 0.993 0.558
Po 0.161 0.246 0.421
Po 0.751 0.995 0.151
Po 0.380 0.747 0.731
Po 0.423 0.996 0.586
Po 0.668 0.493 0.421
Po 0.253 0.745 0.151
Po 0.872 0.001 0.722
Po 0.934 0.496 0.558
Po 0.155 0.746 0.424
P 0.171 0.497 0.862
P 0.457 0.495 0.014
P 0.547 0.245 0.289
P 0.674 0.246 0.864
P 0.958 0.245 0.015
P 0.050 0.995 0.285
P 0.171 0.996 0.863
P 0.457 0.995 0.014
P 0.547 0.745 0.288
P 0.673 0.746 0.864
P 0.958 0.745 0.015
P 0.050 0.495 0.285
Ca has 6 P at 2.98–3.07 Å; Sm has 6 or 7 Po/P at 2.69–3.49 Å.
Volume 28.05 Å³/atom. Energy +7.7 meV/atom.

S31, with 52 atoms in the cell that was calculated:
P1; a 8.419, b 8.427, c 24.735, α 90.6, β 99.2, γ 120.0
Ca 0.428 0.715 0.065
Ca 0.428 0.215 0.065
Ca 0.929 0.215 0.065
Ca 0.929 0.715 0.065
Sm 0.412 0.190 0.513
Sm 0.907 0.945 0.773
Sm 0.678 0.335 0.935
Sm 0.680 0.094 0.193
Sm 0.842 0.912 0.672
Sm 0.963 0.975 0.358
Sm 0.905 0.446 0.772
Sm 0.678 0.836 0.934
Sm 0.677 0.594 0.194
Sm 0.342 0.908 0.671
Sm 0.900 0.678 0.513
Sm 0.406 0.444 0.773
Sm 0.179 0.835 0.935
Sm 0.180 0.594 0.193
Sm 0.338 0.409 0.672
Sm 0.463 0.474 0.358
Sm 0.406 0.945 0.772
Sm 0.178 0.335 0.934
Sm 0.174 0.092 0.194
Sm 0.841 0.409 0.672
Po 0.294 0.141 0.855
Po 0.567 0.788 0.275
Po 0.697 0.820 0.437
Po 0.622 0.048 0.588
Po 0.794 0.141 0.855
Po 0.558 0.288 0.269
Po 0.178 0.840 0.439
Po 0.616 0.550 0.588
Po 0.793 0.641 0.855
Po 0.066 0.288 0.275
Po 0.199 0.322 0.437
Po 0.120 0.546 0.588
Po 0.293 0.641 0.855
Po 0.059 0.789 0.270
Po 0.678 0.337 0.436
Po 0.117 0.047 0.586
P 0.807 0.907 0.138
P 0.546 0.021 0.990
P 0.039 0.261 0.722
P 0.810 0.407 0.139
P 0.546 0.521 0.989
P 0.040 0.761 0.721
P 0.308 0.407 0.139
P 0.046 0.521 0.989
P 0.540 0.760 0.722
P 0.309 0.907 0.139
P 0.046 0.021 0.989
P 0.539 0.260 0.721
Ca has 6 P at 3.00–3.05 Å; Sm has 6 Po/P at 2.71–3.22 Å.
Volume 28.70 Å³/atom. Energy +9.6 meV/atom.
By those neighbours, the Ca polyhedra share edges with one another and form sheets; the Sm polyhedra share corners, edges and faces with one another and form sheets. All the bonds between cations and anions together form a three-dimensional network.

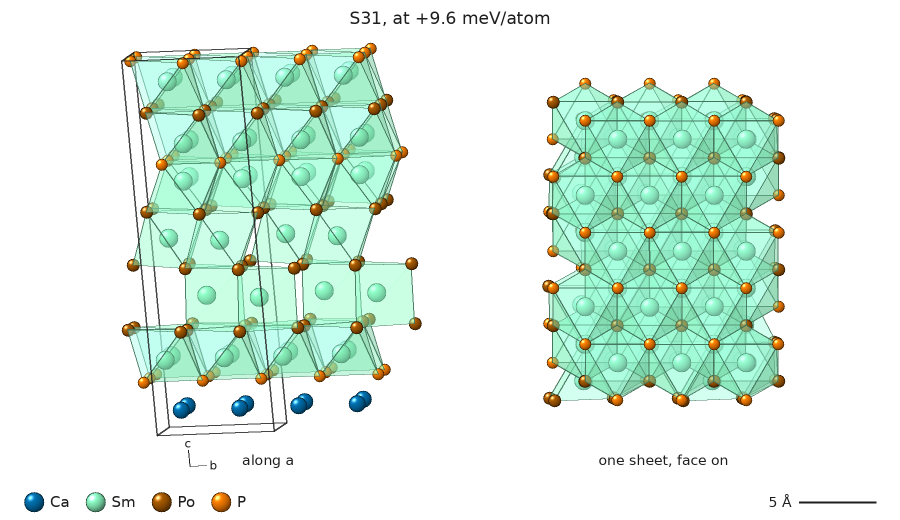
S31, at +9.6 meV/atom, seen along a (left) and as one sheet, face on (right), with its conventional cell outlined. Polyhedra are drawn round Sm, and the bonds of Ca are left out.

S46, with 26 atoms in the cell that was calculated:
P1; a 4.208, b 7.320, c 24.766, α 89.9, β 90.0, γ 89.8
Ca 0.999 0.290 0.057
Ca 0.500 0.794 0.056
Sm 0.001 0.964 0.506
Sm 0.000 0.959 0.771
Sm 0.000 0.625 0.929
Sm 0.500 0.461 0.182
Sm 0.999 0.964 0.672
Sm 0.503 0.109 0.343
Sm 0.500 0.464 0.769
Sm 0.501 0.129 0.928
Sm 0.001 0.954 0.183
Sm 0.498 0.459 0.670
Po 0.500 0.794 0.851
Po 0.000 0.287 0.261
Po 0.999 0.289 0.589
Po 0.500 0.804 0.591
Po 0.000 0.296 0.851
Po 0.501 0.792 0.259
Po 0.001 0.246 0.418
Po 0.502 0.827 0.431
P 0.500 0.125 0.129
P 0.501 0.458 0.983
P 0.498 0.130 0.722
P 0.999 0.625 0.128
P 0.002 0.959 0.982
P 0.998 0.628 0.719
Ca has 6 P at 3.02–3.06 Å; Sm has 6 Po/P at 2.71–3.21 Å.
Volume 29.34 Å³/atom. Energy +10.7 meV/atom.
By those neighbours, the Ca polyhedra share edges with one another and form sheets; the Sm polyhedra share corners, edges and faces with one another and form sheets. All the bonds between cations and anions together form a three-dimensional network.

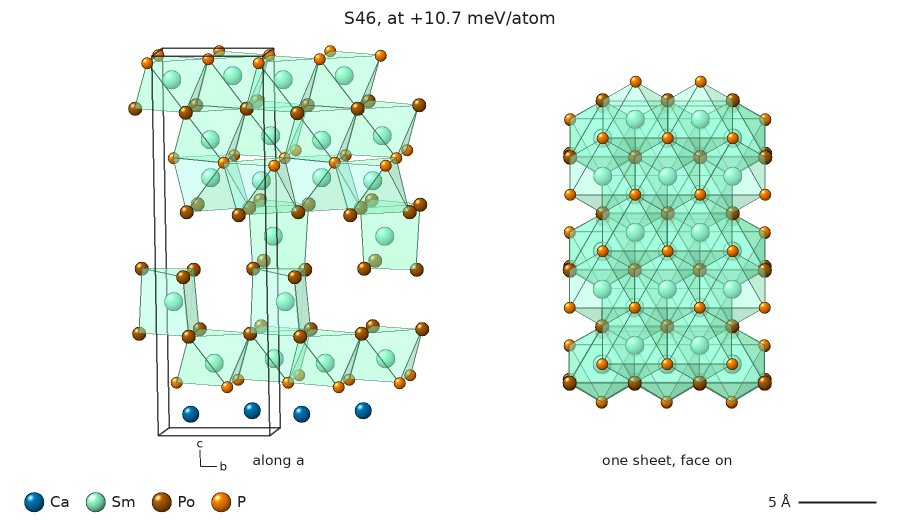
S46, at +10.7 meV/atom, seen along a (left) and as one sheet, face on (right), with its conventional cell outlined. Polyhedra are drawn round Sm, and the bonds of Ca are left out.

S58, with 26 atoms in the cell that was calculated:
P1; a 4.221, b 7.282, c 24.834, α 83.4, β 89.9, γ 90.0
Ca 0.012 0.294 0.057
Ca 0.512 0.785 0.059
Sm 0.513 0.668 0.506
Sm 0.513 0.566 0.771
Sm 0.013 0.677 0.930
Sm 0.510 0.394 0.185
Sm 0.513 0.609 0.672
Sm 0.009 0.861 0.343
Sm 0.016 0.072 0.769
Sm 0.510 0.168 0.931
Sm 0.014 0.922 0.186
Sm 0.019 0.105 0.670
Po 0.515 0.870 0.851
Po 0.012 0.213 0.266
Po 0.520 0.967 0.589
Po 0.013 0.481 0.591
Po 0.013 0.369 0.853
Po 0.512 0.708 0.266
Po 0.511 0.987 0.415
Po 0.016 0.538 0.432
P 0.511 0.097 0.128
P 0.512 0.488 0.984
P 0.012 0.755 0.722
P 0.009 0.593 0.133
P 0.010 0.984 0.985
P 0.517 0.253 0.719
Ca has 6 P at 3.00–3.06 Å; Sm has 6 Po/P at 2.71–3.22 Å.
Volume 29.16 Å³/atom. Energy +12.1 meV/atom.
By those neighbours, the Ca polyhedra share edges with one another and form sheets; the Sm polyhedra share corners, edges and faces with one another and form sheets. All the bonds between cations and anions together form a three-dimensional network.

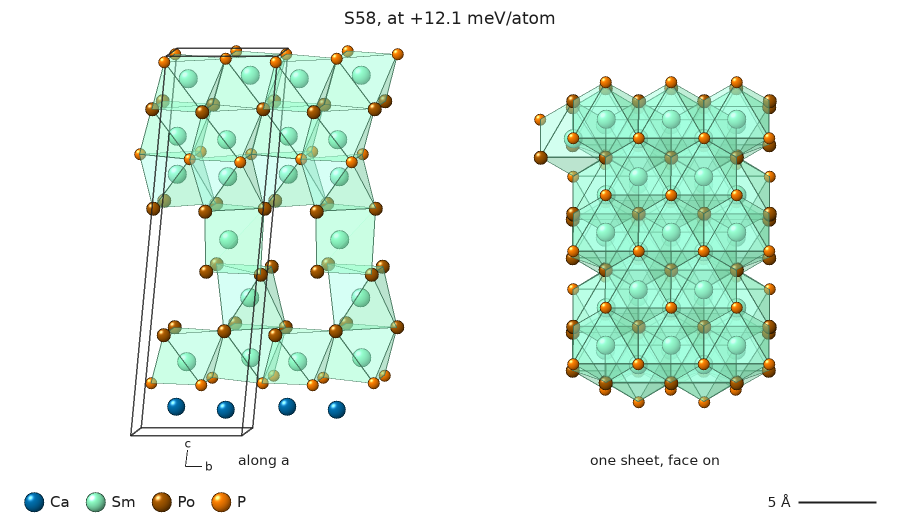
S58, at +12.1 meV/atom, seen along a (left) and as one sheet, face on (right), with its conventional cell outlined. Polyhedra are drawn round Sm, and the bonds of Ca are left out.

The lowest state's formation energy from the elements is -1.127 eV per atom. It lies at -3.1 meV/atom against the lowest mixture of the competing phases that were tried.
